# Absorption with the atoms in motion: La2Cr5O18, polymorph S2

The nominal charges in La2Cr5O18 are La +3, Cr +6 and O -2.

## Absorption with the atoms in motion, of La2Cr5O18 in polymorph S2

Structure: S2 (Cm), 25 atoms

Displacing a supercell's atoms lets light drive transitions that the static crystal forbids, by momentum or by symmetry, and it shifts and smears the allowed ones. So the independent-particle spectrum of the main supercell of 75 atoms, from the calculation of the gap against temperature, is compared at rest and as displaced for 300 K. Each is VASP's, in r²SCAN+rVV10 at the held density, on a 3×3×3 mesh of 14 distinct wave vectors, with Gaussians of 0.1 eV. It is used up to 4.51 eV, within which the empty bands cover every transition. The density comes from one wave vector and the mesh need not have the crystal's symmetry, so directions that should be alike can differ a little.

### At rest

The least gap on the mesh is 2.5353 eV. VASP printed these diagonal components:

```
  frequency dependent IMAGINARY DIELECTRIC FUNCTION (independent particle, no local field effects) density-density
     E(ev)      X         Y         Z
    1.500000    0.000000    0.000000    0.000000
    1.600000    0.000000    0.000000    0.000000
    1.700000    0.000000    0.000000    0.000000
    1.800000    0.000000    0.000000    0.000000
    1.900000    0.000000    0.000000    0.000000
    2.000000    0.000000    0.000000    0.000000
    2.100000    0.000000    0.000000    0.000000
    2.200000    0.000000    0.000000    0.000000
    2.300000    0.000008    0.000004    0.000001
    2.400000    0.001378    0.000629    0.000181
    2.500000    0.041072    0.020394    0.006664
    2.600000    0.259154    0.185678    0.063047
    2.700000    0.757054    0.628445    0.282558
    2.800000    1.984149    1.112023    0.731016
    2.900000    2.807565    1.721896    1.136474
    3.000000    2.838831    2.502932    2.045659
    3.100000    3.084780    2.973518    3.686783
    3.200000    3.055812    4.338823    4.776251
    3.300000    4.101625    6.507656    4.963216
    3.400000    6.445992    7.457637    4.788018
    3.500000    7.821269    8.709138    4.790598
    3.600000    6.728803    8.385234    4.533988
    3.700000    5.332341    7.034734    4.315488
    3.800000    5.100207    5.190262    4.735072
    3.900000    5.301018    3.785530    5.815445
    4.000000    5.332796    3.025723    6.436670
    4.100000    4.628352    3.260842    5.983879
    4.200000    3.886853    3.705536    5.701541
    4.300000    3.360587    3.846015    5.386256
    4.400000    3.172014    3.821243    4.802231
    4.500000    3.565455    3.871249    4.997484
```

### At 300 K, pattern 1, forward

The least gap on the mesh is 1.7363 eV. VASP printed these diagonal components:

```
  frequency dependent IMAGINARY DIELECTRIC FUNCTION (independent particle, no local field effects) density-density
     E(ev)      X         Y         Z
    1.500000    0.000039    0.000004    0.000005
    1.600000    0.002272    0.000278    0.000340
    1.700000    0.018993    0.003500    0.003834
    1.800000    0.027265    0.013550    0.014778
    1.900000    0.024854    0.028992    0.032804
    2.000000    0.078187    0.076268    0.085008
    2.100000    0.222317    0.168649    0.154027
    2.200000    0.333568    0.290305    0.185674
    2.300000    0.486945    0.540833    0.248723
    2.400000    0.831530    0.973551    0.485425
    2.500000    1.031723    1.308400    0.824940
    2.600000    1.279042    1.531017    1.224538
    2.700000    1.666772    2.101835    1.680633
    2.800000    2.222004    3.264105    2.264598
    2.900000    2.934138    4.538891    3.198375
    3.000000    3.753420    5.085409    3.846606
    3.100000    4.935172    5.321658    4.211611
    3.200000    5.932677    5.530751    4.349197
    3.300000    6.340064    5.297673    4.338740
    3.400000    6.153544    4.887979    4.346299
    3.500000    5.507371    4.639496    4.670548
    3.600000    5.105141    4.746011    5.067802
    3.700000    4.835921    4.965415    5.230175
    3.800000    4.585862    4.969973    5.232909
    3.900000    4.377495    4.857485    5.427403
    4.000000    4.267880    4.729852    5.390750
    4.100000    4.082493    4.533946    4.978106
    4.200000    4.193382    4.374758    4.862414
    4.300000    4.299371    4.298329    4.887242
    4.400000    4.110025    4.205225    4.775814
    4.500000    4.159712    4.011938    4.438650
```

### At 300 K, pattern 1, reversed

The least gap on the mesh is 1.9218 eV. VASP printed these diagonal components:

```
  frequency dependent IMAGINARY DIELECTRIC FUNCTION (independent particle, no local field effects) density-density
     E(ev)      X         Y         Z
    1.500000    0.000000    0.000000    0.000000
    1.600000    0.000000    0.000000    0.000000
    1.700000    0.000033    0.000084    0.000054
    1.800000    0.001582    0.003514    0.002402
    1.900000    0.014302    0.023719    0.017412
    2.000000    0.037897    0.050482    0.029673
    2.100000    0.094751    0.111896    0.043108
    2.200000    0.275710    0.209419    0.110927
    2.300000    0.464304    0.407589    0.234162
    2.400000    0.626321    0.766360    0.421929
    2.500000    1.002968    1.150225    0.760297
    2.600000    1.477968    1.635542    1.341271
    2.700000    1.939197    2.508421    2.173977
    2.800000    2.487073    3.668745    2.907489
    2.900000    3.322886    4.648208    3.522863
    3.000000    3.713323    5.214473    3.686983
    3.100000    4.105716    5.858113    4.095462
    3.200000    4.694043    6.144758    4.534261
    3.300000    5.277946    6.131281    5.093433
    3.400000    5.908677    5.886462    5.672048
    3.500000    5.934449    5.410055    5.557211
    3.600000    5.686125    5.168578    5.769328
    3.700000    5.562846    4.906329    5.968171
    3.800000    5.168960    4.422864    5.851904
    3.900000    4.720642    4.133008    5.524527
    4.000000    4.413506    3.963471    5.243298
    4.100000    4.306738    3.730808    4.950442
    4.200000    4.201147    3.673524    5.038584
    4.300000    4.029003    3.528474    4.833208
    4.400000    4.030488    3.557454    4.481863
    4.500000    4.209668    3.832729    4.414300
```

### At 300 K, pattern 2, forward

The least gap on the mesh is 2.0594 eV. VASP printed these diagonal components:

```
  frequency dependent IMAGINARY DIELECTRIC FUNCTION (independent particle, no local field effects) density-density
     E(ev)      X         Y         Z
    1.500000    0.000000    0.000000    0.000000
    1.600000    0.000000    0.000000    0.000000
    1.700000    0.000000    0.000000    0.000000
    1.800000    0.000024    0.000002    0.000005
    1.900000    0.002264    0.000263    0.000538
    2.000000    0.031195    0.005516    0.010027
    2.100000    0.085325    0.027279    0.043632
    2.200000    0.120940    0.084108    0.085891
    2.300000    0.220613    0.254128    0.127100
    2.400000    0.529836    0.453076    0.182348
    2.500000    0.888233    0.618367    0.304785
    2.600000    1.374368    0.866242    0.510871
    2.700000    1.901640    1.149664    0.908612
    2.800000    2.133971    1.825262    1.669364
    2.900000    2.439444    3.043288    2.670620
    3.000000    3.069568    4.466515    3.454647
    3.100000    3.811597    5.349496    3.901998
    3.200000    4.197890    5.963706    4.349107
    3.300000    4.556348    6.663308    4.208117
    3.400000    5.529225    6.642092    4.056106
    3.500000    6.265590    6.563017    4.237558
    3.600000    5.975641    6.272997    4.398685
    3.700000    5.372004    5.784273    4.827129
    3.800000    5.172559    5.184658    5.170388
    3.900000    4.963012    4.508460    5.427074
    4.000000    4.365182    4.013664    5.599128
    4.100000    3.880156    3.632926    5.514557
    4.200000    3.989468    3.494187    5.489254
    4.300000    3.970272    3.363958    5.501441
    4.400000    3.747031    3.236931    5.218768
    4.500000    4.017222    3.383462    4.467591
```

### At 300 K, pattern 2, reversed

The least gap on the mesh is 2.0526 eV. VASP printed these diagonal components:

```
  frequency dependent IMAGINARY DIELECTRIC FUNCTION (independent particle, no local field effects) density-density
     E(ev)      X         Y         Z
    1.500000    0.000000    0.000000    0.000000
    1.600000    0.000000    0.000000    0.000000
    1.700000    0.000000    0.000000    0.000000
    1.800000    0.000002    0.000010    0.000023
    1.900000    0.000230    0.000779    0.001837
    2.000000    0.005051    0.013029    0.023049
    2.100000    0.036121    0.085148    0.064318
    2.200000    0.114400    0.196375    0.100286
    2.300000    0.431110    0.279943    0.215984
    2.400000    1.113962    0.506213    0.553763
    2.500000    1.544174    0.928246    0.877222
    2.600000    2.129576    1.606687    1.469870
    2.700000    2.556241    2.314376    2.526873
    2.800000    3.196558    2.879401    3.602120
    2.900000    4.038790    3.678810    4.306531
    3.000000    4.141177    4.608440    4.252594
    3.100000    4.675505    5.340053    4.398093
    3.200000    5.004246    5.876748    4.602696
    3.300000    5.355392    6.113307    4.650363
    3.400000    6.073249    6.051128    4.859476
    3.500000    6.502381    6.249016    5.308205
    3.600000    6.246377    6.123358    5.666523
    3.700000    5.643636    5.198101    5.543493
    3.800000    4.890518    4.193266    5.238344
    3.900000    4.224160    3.764963    5.061183
    4.000000    4.092861    3.813978    5.010948
    4.100000    4.069555    4.032317    5.285997
    4.200000    3.985630    4.282051    5.525668
    4.300000    3.958279    4.385001    5.403303
    4.400000    4.225776    4.185139    5.226162
    4.500000    4.245303    3.871670    4.919843
```

### The onset and the weight

VASP's data file has the same curves more finely. Averaged over the three directions, over steps of 0.02 eV, and over each pair of arrangements, they are:

```
E (eV), at rest, pattern 1, pattern 2
1.56 0.0000 0.0001 0.0000
1.58 0.0000 0.0003 0.0000
1.60 0.0000 0.0005 0.0000
1.62 0.0000 0.0009 0.0000
1.64 0.0000 0.0015 0.0000
1.66 0.0000 0.0023 0.0000
1.68 0.0000 0.0033 0.0000
1.70 0.0000 0.0044 0.0000
1.72 0.0000 0.0056 0.0000
1.74 0.0000 0.0069 0.0000
1.76 0.0000 0.0080 0.0000
1.78 0.0000 0.0092 0.0000
1.80 0.0000 0.0105 0.0000
1.82 0.0000 0.0121 0.0000
1.84 0.0000 0.0140 0.0001
1.86 0.0000 0.0166 0.0002
1.88 0.0000 0.0198 0.0005
1.90 0.0000 0.0237 0.0010
1.92 0.0000 0.0286 0.0020
1.94 0.0000 0.0345 0.0036
1.96 0.0000 0.0415 0.0061
1.98 0.0000 0.0499 0.0098
2.00 0.0000 0.0597 0.0147
2.02 0.0000 0.0711 0.0210
2.04 0.0000 0.0841 0.0285
2.06 0.0000 0.0988 0.0372
2.08 0.0000 0.1150 0.0467
2.10 0.0000 0.1325 0.0570
2.12 0.0000 0.1511 0.0678
2.14 0.0000 0.1704 0.0790
2.16 0.0000 0.1906 0.0907
2.18 0.0000 0.2117 0.1032
2.20 0.0000 0.2344 0.1172
2.22 0.0000 0.2593 0.1337
2.24 0.0000 0.2872 0.1543
2.26 0.0000 0.3190 0.1805
2.28 0.0000 0.3555 0.2138
2.30 0.0000 0.3975 0.2553
2.32 0.0000 0.4452 0.3053
2.34 0.0000 0.4988 0.3627
2.36 0.0001 0.5573 0.4256
2.38 0.0003 0.6196 0.4912
2.40 0.0008 0.6842 0.5564
2.42 0.0017 0.7497 0.6191
2.44 0.0036 0.8151 0.6789
2.46 0.0071 0.8805 0.7370
2.48 0.0132 0.9462 0.7964
2.50 0.0230 1.0133 0.8607
2.52 0.0379 1.0830 0.9335
2.54 0.0591 1.1567 1.0169
2.56 0.0876 1.2358 1.1114
2.58 0.1244 1.3216 1.2155
2.60 0.1699 1.4155 1.3265
2.62 0.2246 1.5181 1.4410
2.64 0.2893 1.6297 1.5561
2.66 0.3652 1.7498 1.6698
2.68 0.4539 1.8776 1.7817
2.70 0.5570 2.0122 1.8930
2.72 0.6759 2.1536 2.0068
2.74 0.8106 2.3023 2.1266
2.76 0.9588 2.4594 2.2562
2.78 1.1160 2.6263 2.3978
2.80 1.2753 2.8029 2.5517
2.82 1.4289 2.9874 2.7152
2.84 1.5692 3.1756 2.8833
2.86 1.6917 3.3607 3.0503
2.88 1.7964 3.5354 3.2111
2.90 1.8884 3.6929 3.3623
2.92 1.9768 3.8292 3.5032
2.94 2.0723 3.9445 3.6350
2.96 2.1834 4.0427 3.7599
2.98 2.3142 4.1309 3.8805
3.00 2.4633 4.2170 3.9988
3.02 2.6244 4.3080 4.1162
3.04 2.7895 4.4080 4.2336
3.06 2.9507 4.5179 4.3509
3.08 3.1037 4.6351 4.4669
3.10 3.2481 4.7544 4.5790
3.12 3.3877 4.8694 4.6840
3.14 3.5304 4.9740 4.7791
3.16 3.6851 5.0639 4.8627
3.18 3.8597 5.1377 4.9353
3.20 4.0584 5.1969 4.9987
3.22 4.2792 5.2457 5.0556
3.24 4.5142 5.2887 5.1086
3.26 4.7512 5.3302 5.1594
3.28 4.9786 5.3718 5.2089
3.30 5.1899 5.4130 5.2578
3.32 5.3864 5.4502 5.3069
3.34 5.5777 5.4788 5.3575
3.36 5.7768 5.4941 5.4115
3.38 5.9942 5.4929 5.4706
3.40 6.2312 5.4749 5.5355
3.42 6.4773 5.4429 5.6054
3.44 6.7113 5.4021 5.6774
3.46 6.9072 5.3588 5.7466
3.48 7.0418 5.3190 5.8071
3.50 7.1023 5.2872 5.8531
3.52 7.0881 5.2652 5.8801
3.54 7.0100 5.2531 5.8855
3.56 6.8843 5.2493 5.8691
3.58 6.7266 5.2516 5.8328
3.60 6.5485 5.2572 5.7798
3.62 6.3567 5.2637 5.7142
3.64 6.1558 5.2682 5.6399
3.66 5.9510 5.2680 5.5605
3.68 5.7501 5.2606 5.4783
3.70 5.5622 5.2442 5.3947
3.72 5.3960 5.2178 5.3105
3.74 5.2571 5.1819 5.2257
3.76 5.1475 5.1382 5.1407
3.78 5.0661 5.0894 5.0567
3.80 5.0099 5.0389 4.9752
3.82 4.9750 4.9898 4.8983
3.84 4.9575 4.9447 4.8277
3.86 4.9533 4.9050 4.7642
3.88 4.9581 4.8706 4.7080
3.90 4.9673 4.8402 4.6585
3.92 4.9766 4.8115 4.6149
3.94 4.9814 4.7821 4.5762
3.96 4.9775 4.7492 4.5417
3.98 4.9614 4.7114 4.5108
4.00 4.9308 4.6678 4.4828
4.02 4.8856 4.6192 4.4578
4.04 4.8278 4.5677 4.4361
4.06 4.7615 4.5167 4.4189
4.08 4.6920 4.4699 4.4074
4.10 4.6248 4.4311 4.4031
4.12 4.5650 4.4033 4.4062
4.14 4.5159 4.3875 4.4160
4.16 4.4788 4.3827 4.4306
4.18 4.4521 4.3854 4.4467
4.20 4.4312 4.3904 4.4607
4.22 4.4095 4.3921 4.4694
4.24 4.3791 4.3859 4.4705
4.26 4.3342 4.3696 4.4635
4.28 4.2727 4.3440 4.4494
4.30 4.1972 4.3125 4.4302
4.32 4.1157 4.2795 4.4082
4.34 4.0389 4.2491 4.3848
4.36 3.9781 4.2243 4.3606
4.38 3.9418 4.2059 4.3348
4.40 3.9335 4.1938 4.3064
4.42 3.9509 4.1865 4.2748
4.44 3.9875 4.1826 4.2405
4.46 4.0354 4.1805 4.2059
4.48 4.0887 4.1792 4.1747
```

Each is summed from zero, a row standing for 0.01 eV on either side, and the table gives the photon energy by which the area reaches each value. Areas are used since the mesh leaves spikes in the curve itself.

| Area under ε₂ from zero (eV) | Reached at rest by (eV) | At 300 K, pattern 1 (eV) | At 300 K, pattern 2 (eV) | Shift (meV) |
| --- | --- | --- | --- | --- |
| 0.01 | 2.607 | 2.048 | 2.177 | −495 ± 64 |
| 0.03 | 2.674 | 2.183 | 2.300 | −433 ± 58 |
| 0.1 | 2.772 | 2.372 | 2.448 | −362 ± 38 |
| 0.3 | 2.903 | 2.583 | 2.636 | −293 ± 26 |
| 1 | 3.159 | 2.884 | 2.922 | −256 ± 19 |
| 3 | 3.519 | 3.312 | 3.353 | −187 ± 21 |

The area in each window, in eV, shows how the motion changes the absorption there.

| Window (eV) | At rest | At 300 K |
| --- | --- | --- |
| 1.5 to 2.0 | 0.0000 | 0.0035 ± 0.0029 |
| 2.0 to 2.5 | 0.0008 | 0.1681 ± 0.0282 |
| 2.5 to 3.0 | 0.5074 | 1.2037 ± 0.0494 |
| 3.0 to 3.5 | 2.3568 | 2.5482 ± 0.0154 |
| 3.5 to 4.0 | 2.8127 | 2.5684 ± 0.0318 |
| 4.0 to 4.5 | 2.0864 | 2.0989 ± 0.0093 |

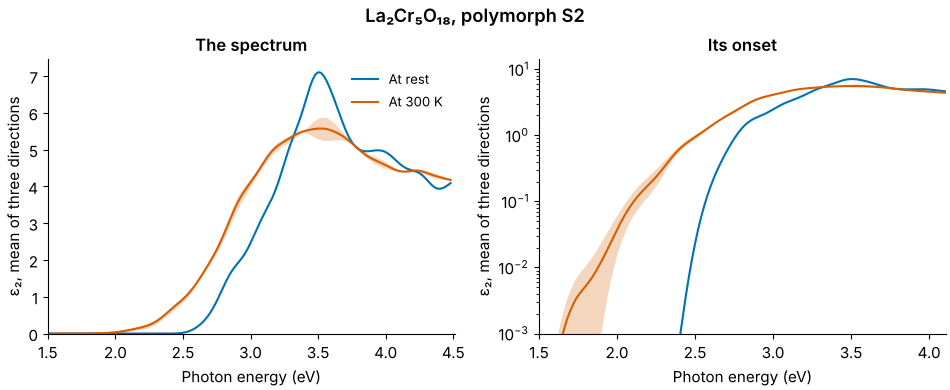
The imaginary part of the permittivity in a supercell of 75 atoms, at rest and displaced as at 300 K, on a linear and a logarithmic scale. The shading spans the two pairs of arrangements. Both curves have the same Gaussian smearing of 0.1 eV.

### Limits

The mesh's least gap at rest is 2.54 eV, against 2.51 eV at the wave vectors where the gap's shift is followed. A mesh this coarse can leave false peaks in either curve, and no finer one was tried.

The smallest areas can follow the smearing's tail and each arrangement's outermost levels, whose least gaps on the mesh are 1.74, 1.92, 2.06 and 2.05 eV. Those depend on the supercell's size, so these shifts aren't the gap's.

Electrons and holes don't interact, the gap is that of r²SCAN+rVV10, and spin–orbit coupling, thermal expansion and polar waves longer than the supercell are left out.

The bars are half the difference between two pairs of arrangements, and at least one in the last digit. They cover sampling alone, and two pairs can agree by chance.

The displacements are those of PET-MAD's harmonic phonons, and DFT's restoring work on them is 1.12 times the harmonic one.

### Wall time and hardware

VASP, r²SCAN+rVV10, self-consistent density and optical spectrum of a supercell of 75 atoms: 56 min of wall time in one run, on 60 virtual x86-64 CPUs of shared hosts, with one rank on each or on every other one
VASP, r²SCAN+rVV10, self-consistent density and optical spectrum of a supercell of 75 atoms: a median of 186 min of wall time each (109 to 297 over 4 runs, to the nearest minute), on 16 virtual x86-64 CPUs of shared hosts
